# Photoelasticity: Ba4SnW3O14, polymorph S1

The nominal charges in Ba4SnW3O14 are Ba +2, Sn +2, W +6 and O -2.

The modes are from r²SCAN+rVV10, and the response to a field from r²SCAN, in our DFT code.

A strain changes the refractive indices. The photoelastic tensor p is the slope of the inverse of ε∞ against the strain.

The relaxed cell was strained in each of the six ways, in both senses, with the atoms held at their fractional places. The stress in GPa, positive in tension, and the forces in eV/Å are from r²SCAN+rVV10 on a mesh of 4×4×4 k-points. ε∞ is from r²SCAN on a mesh of 3×3×3. Shears are engineering strains, and tensors are listed as xx, yy, zz, yz, xz and xy. Our DFT code returned:

```
strain xx +1%
stress 2.7855 0.9595 0.6369 0.0000 -0.1112 0.0000
ε∞ 4.430433 4.700591 4.208210 0.000000 -0.058448 0.000000
O1 0.00828 0.04897 -0.05753
O2 0.00061 -0.00236 0.00924
O3 0.00828 -0.04897 -0.05753
O4 0.00061 0.00236 0.00924
O5 -0.54006 -0.05032 0.02406
O6 -0.54006 0.05032 0.02406
O7 -0.01298 -0.02562 -0.03890
O8 0.01052 -0.01702 0.01000
O9 -0.01298 0.02562 -0.03890
O10 0.01052 0.01702 0.01000
O11 -0.15913 0.00000 -0.06000
O12 0.46959 0.00000 -0.11504
O13 0.00235 0.03563 0.04672
O14 0.00235 -0.03563 0.04672
Sn1 -0.14735 0.00000 0.07487
Ba1 0.03010 0.00000 -0.03257
Ba2 0.01298 0.00000 -0.01186
Ba3 0.00964 -0.00783 0.02289
Ba4 0.00964 0.00783 0.02289
W1 -0.17082 0.00000 0.14260
W2 0.50395 -0.07725 -0.01550
W3 0.50395 0.07725 -0.01550

strain xx -1%
stress -3.1008 -1.0159 -0.6682 0.0000 0.1284 0.0000
ε∞ 4.423161 4.736234 4.229191 0.000000 -0.057388 0.000000
O1 -0.00635 -0.04814 0.05840
O2 0.00149 0.00381 -0.00789
O3 -0.00635 0.04814 0.05840
O4 0.00149 -0.00381 -0.00789
O5 0.59545 0.05885 -0.02841
O6 0.59545 -0.05885 -0.02841
O7 0.01325 0.02085 0.03675
O8 -0.01232 0.01787 -0.00428
O9 0.01325 -0.02085 0.03675
O10 -0.01232 -0.01787 -0.00428
O11 0.17792 0.00000 0.06760
O12 -0.52449 0.00000 0.13091
O13 -0.00174 -0.03024 -0.04488
O14 -0.00174 0.03024 -0.04488
Sn1 0.17298 0.00000 -0.08938
Ba1 -0.02739 0.00000 0.02904
Ba2 -0.01607 0.00000 0.01331
Ba3 -0.00965 0.00745 -0.02428
Ba4 -0.00965 -0.00745 -0.02428
W1 0.18349 0.00000 -0.15981
W2 -0.56333 0.09026 0.01873
W3 -0.56333 -0.09026 0.01873

strain yy +1%
stress 0.9459 3.0949 1.1919 0.0000 0.0069 0.0000
ε∞ 4.421496 4.735967 4.216298 0.000000 -0.058563 0.000000
O1 0.07318 0.32852 -0.18146
O2 0.03136 0.12464 0.05868
O3 0.07318 -0.32852 -0.18146
O4 0.03136 -0.12464 0.05868
O5 -0.07778 0.00650 0.00959
O6 -0.07778 -0.00650 0.00959
O7 0.01860 -0.26638 -0.15767
O8 0.01546 -0.05729 0.00233
O9 0.01860 0.26638 -0.15767
O10 0.01546 0.05729 0.00233
O11 -0.02787 0.00000 0.01732
O12 0.07304 0.00000 0.00923
O13 -0.00339 0.34680 0.20026
O14 -0.00339 -0.34680 0.20026
Sn1 -0.00347 0.00000 0.09315
Ba1 -0.00224 0.00000 -0.00689
Ba2 -0.01125 0.00000 0.01154
Ba3 0.01357 -0.00159 -0.00325
Ba4 0.01357 0.00159 -0.00325
W1 -0.01173 0.00000 -0.28095
W2 -0.07924 0.04370 0.14980
W3 -0.07924 -0.04370 0.14980

strain yy -1%
stress -1.0297 -3.2762 -1.2993 0.0000 -0.0076 0.0000
ε∞ 4.431366 4.702158 4.221854 0.000000 -0.057207 0.000000
O1 -0.07788 -0.34550 0.19449
O2 -0.03151 -0.13123 -0.06071
O3 -0.07788 0.34550 0.19449
O4 -0.03151 0.13123 -0.06071
O5 0.08359 -0.00812 -0.00956
O6 0.08359 0.00812 -0.00956
O7 -0.02003 0.27355 0.16497
O8 -0.01775 0.05493 0.00381
O9 -0.02003 -0.27355 0.16497
O10 -0.01775 -0.05493 0.00381
O11 0.02688 0.00000 -0.02227
O12 -0.07790 0.00000 -0.00854
O13 0.00371 -0.36086 -0.21195
O14 0.00371 0.36086 -0.21195
Sn1 0.01016 0.00000 -0.11260
Ba1 0.00680 0.00000 0.00669
Ba2 0.01025 0.00000 -0.00837
Ba3 -0.01360 0.00126 0.00125
Ba4 -0.01360 -0.00126 0.00125
W1 0.01052 0.00000 0.30504
W2 0.08012 -0.04103 -0.16228
W3 0.08012 0.04103 -0.16228

strain zz +1%
stress 0.6244 1.1926 2.9488 0.0000 -0.1085 0.0000
ε∞ 4.419465 4.712837 4.215963 0.000000 -0.058048 0.000000
O1 0.06729 0.15255 -0.24074
O2 0.02586 0.06297 0.08097
O3 0.06729 -0.15255 -0.24074
O4 0.02586 -0.06297 0.08097
O5 -0.05366 -0.00008 0.01756
O6 -0.05366 0.00008 0.01756
O7 0.01443 -0.17421 -0.31995
O8 0.03092 -0.01454 0.11723
O9 0.01443 0.17421 -0.31995
O10 0.03092 0.01454 0.11723
O11 -0.06561 0.00000 0.00832
O12 0.08779 0.00000 -0.02979
O13 -0.01406 0.16900 0.25326
O14 -0.01406 -0.16900 0.25326
Sn1 -0.01326 0.00000 0.19005
Ba1 0.00644 0.00000 0.07838
Ba2 0.00010 0.00000 -0.06210
Ba3 -0.00070 0.01837 -0.01708
Ba4 -0.00070 -0.01837 -0.01708
W1 0.04258 0.00000 -0.18895
W2 -0.09910 0.08494 0.11078
W3 -0.09910 -0.08494 0.11078

strain zz -1%
stress -0.6807 -1.2983 -3.1349 0.0000 0.1157 0.0000
ε∞ 4.433839 4.724569 4.222383 0.000000 -0.057715 0.000000
O1 -0.06790 -0.16107 0.24564
O2 -0.02476 -0.06282 -0.07783
O3 -0.06790 0.16107 0.24564
O4 -0.02476 0.06282 -0.07783
O5 0.05941 0.00185 -0.01318
O6 0.05941 -0.00185 -0.01318
O7 -0.01647 0.18484 0.33004
O8 -0.03591 0.01919 -0.12483
O9 -0.01647 -0.18484 0.33004
O10 -0.03591 -0.01919 -0.12483
O11 0.06429 0.00000 -0.02035
O12 -0.09291 0.00000 0.02534
O13 0.01437 -0.17623 -0.25619
O14 0.01437 0.17623 -0.25619
Sn1 0.02121 0.00000 -0.19991
Ba1 -0.00222 0.00000 -0.08819
Ba2 -0.00222 0.00000 0.07106
Ba3 0.00090 -0.02039 0.02062
Ba4 0.00090 0.02039 0.02062
W1 -0.04595 0.00000 0.19867
W2 0.09928 -0.08286 -0.11759
W3 0.09928 0.08286 -0.11759

strain yz +2%
stress -0.0297 -0.1479 -0.1208 2.3358 0.0019 0.0248
ε∞ 4.427118 4.718034 4.219216 0.020126 -0.057940 -0.004788
O1 -0.15611 -0.38131 0.33548
O2 0.04234 0.09043 0.08523
O3 0.14061 -0.33863 -0.30498
O4 -0.04786 0.10385 -0.08939
O5 0.01193 0.01542 -0.01511
O6 -0.00556 0.01521 0.01656
O7 0.04735 -0.31224 -0.29797
O8 -0.04400 0.01702 -0.08090
O9 -0.05507 -0.35063 0.33130
O10 0.03601 0.01862 0.07782
O11 0.00128 0.02230 -0.00188
O12 -0.00357 0.00392 -0.00015
O13 -0.01777 0.37783 0.34309
O14 0.02005 0.42335 -0.37468
Sn1 0.00265 0.24388 -0.01773
Ba1 0.00014 -0.06026 -0.00532
Ba2 -0.00063 0.01909 0.00169
Ba3 -0.00827 0.00297 0.02580
Ba4 0.00886 0.00490 -0.02149
W1 -0.00485 -0.52157 0.01484
W2 0.12404 0.29451 0.07173
W3 -0.09157 0.31135 -0.09397

strain yz -2%
stress -0.0297 -0.1479 -0.1208 -2.3358 0.0019 -0.0248
ε∞ 4.427118 4.718034 4.219216 -0.020126 -0.057940 0.004788
O1 0.14061 0.33863 -0.30498
O2 -0.04786 -0.10385 -0.08939
O3 -0.15611 0.38131 0.33548
O4 0.04234 -0.09043 0.08523
O5 -0.00556 -0.01521 0.01656
O6 0.01193 -0.01542 -0.01511
O7 -0.05507 0.35063 0.33130
O8 0.03601 -0.01862 0.07782
O9 0.04735 0.31224 -0.29797
O10 -0.04400 -0.01702 -0.08090
O11 0.00128 -0.02230 -0.00188
O12 -0.00357 -0.00392 -0.00015
O13 0.02005 -0.42335 -0.37468
O14 -0.01777 -0.37783 0.34309
Sn1 0.00265 -0.24388 -0.01773
Ba1 0.00014 0.06026 -0.00532
Ba2 -0.00063 -0.01909 0.00169
Ba3 0.00886 -0.00490 -0.02149
Ba4 -0.00827 -0.00297 0.02580
W1 -0.00485 0.52157 0.01484
W2 -0.09157 -0.31135 -0.09397
W3 0.12404 -0.29451 0.07173

strain xz +2%
stress -0.2755 -0.0024 -0.2353 0.0000 1.2116 0.0000
ε∞ 4.412952 4.712889 4.210345 0.000000 -0.033455 0.000000
O1 -0.11759 -0.13523 0.10801
O2 0.00408 0.01251 0.02702
O3 -0.11759 0.13523 0.10801
O4 0.00408 -0.01251 0.02702
O5 0.03313 0.00917 -0.07882
O6 0.03313 -0.00917 -0.07882
O7 -0.07601 0.00919 -0.01952
O8 0.03157 -0.00800 0.03470
O9 -0.07601 -0.00919 -0.01952
O10 0.03157 0.00800 0.03470
O11 0.00720 0.00000 -0.09771
O12 -0.08123 0.00000 0.15849
O13 0.08589 -0.01234 -0.01638
O14 0.08589 0.01234 -0.01638
Sn1 0.07131 0.00000 -0.02802
Ba1 -0.02120 0.00000 -0.00068
Ba2 0.00699 0.00000 -0.01409
Ba3 0.02297 0.01718 -0.00739
Ba4 0.02297 -0.01718 -0.00739
W1 0.10091 0.00000 0.05922
W2 -0.02602 0.11606 -0.08625
W3 -0.02602 -0.11606 -0.08625

strain xz -2%
stress 0.2021 -0.0312 0.2128 0.0000 -1.2181 0.0000
ε∞ 4.443609 4.725948 4.229495 0.000000 -0.082603 0.000000
O1 0.11964 0.13198 -0.10837
O2 -0.00324 -0.00877 -0.02442
O3 0.11964 -0.13198 -0.10837
O4 -0.00324 0.00877 -0.02442
O5 -0.03156 -0.00628 0.07964
O6 -0.03156 0.00628 0.07964
O7 0.07376 -0.01265 0.01531
O8 -0.03459 0.01061 -0.02895
O9 0.07376 0.01265 0.01531
O10 -0.03459 -0.01061 -0.02895
O11 -0.00422 0.00000 0.09518
O12 0.06682 0.00000 -0.15547
O13 -0.08524 0.01646 0.02280
O14 -0.08524 -0.01646 0.02280
Sn1 -0.06112 0.00000 0.01237
Ba1 0.02154 0.00000 0.00074
Ba2 -0.00720 0.00000 0.02617
Ba3 -0.02214 -0.01821 -0.00090
Ba4 -0.02214 0.01821 -0.00090
W1 -0.09680 0.00000 -0.07014
W2 0.02385 -0.10545 0.09044
W3 0.02385 0.10545 0.09044

strain xy +2%
stress -0.0484 -0.0485 -0.0098 0.0248 -0.0019 1.9391
ε∞ 4.428178 4.719557 4.219572 -0.002568 -0.057889 0.010936
O1 0.09590 0.11095 -0.13139
O2 -0.02870 0.01650 0.02108
O3 -0.08906 0.11049 0.14009
O4 0.02897 0.01171 -0.01708
O5 -0.10300 -0.08020 0.00315
O6 0.10271 -0.08357 -0.00098
O7 -0.04703 -0.01470 0.00285
O8 -0.02714 -0.00588 0.01834
O9 0.04351 -0.00593 -0.00179
O10 0.02614 -0.00523 -0.01361
O11 0.00058 -0.09949 -0.00398
O12 -0.00091 0.14778 -0.00184
O13 0.03860 0.00106 -0.01406
O14 -0.03844 -0.01141 0.01344
Sn1 0.00199 0.01069 -0.00171
Ba1 0.00045 -0.00887 -0.00175
Ba2 -0.00353 -0.00105 -0.00213
Ba3 -0.01553 0.01707 0.01787
Ba4 0.01569 0.01690 -0.01772
W1 -0.00026 0.00876 0.00303
W2 -0.16425 -0.06296 0.12307
W3 0.16333 -0.07262 -0.13492

strain xy -2%
stress -0.0484 -0.0485 -0.0098 -0.0248 -0.0019 -1.9391
ε∞ 4.428178 4.719557 4.219572 0.002568 -0.057889 -0.010936
O1 -0.08906 -0.11049 0.14009
O2 0.02897 -0.01171 -0.01708
O3 0.09590 -0.11095 -0.13139
O4 -0.02870 -0.01650 0.02108
O5 0.10271 0.08357 -0.00098
O6 -0.10300 0.08020 0.00315
O7 0.04351 0.00593 -0.00179
O8 0.02614 0.00523 -0.01361
O9 -0.04703 0.01470 0.00285
O10 -0.02714 0.00588 0.01834
O11 0.00058 0.09949 -0.00398
O12 -0.00091 -0.14778 -0.00184
O13 -0.03844 0.01141 0.01344
O14 0.03860 -0.00106 -0.01406
Sn1 0.00199 -0.01069 -0.00171
Ba1 0.00045 0.00887 -0.00175
Ba2 -0.00353 0.00105 -0.00213
Ba3 0.01569 -0.01690 -0.01772
Ba4 -0.01553 -0.01707 0.01787
W1 -0.00026 -0.00876 0.00303
W2 0.16333 0.07262 -0.13492
W3 -0.16425 0.06296 0.12307
```

For the strain xx, ε∞ xx has the slope (4.430433 − 4.423161)/0.02 = 0.3636. The slope of the inverse is −ε∞⁻¹ (slope) ε∞⁻¹. Here and for the indices, ε∞ is the unstrained one of the permittivity's run, from a mesh of 3×3×3, whose xx, yy, zz, yz, xz and xy are 4.4406, 4.7361, 4.2284, 0.0000, -0.0619, 0.0000. With the light's pairs xx, yy, zz, yz, xz and xy as rows and the strains as columns, and averaged over the symmetry, p with the atoms held is:

```
-0.018   0.025   0.036   0.000   0.037   0.000
 0.079  -0.075   0.026   0.000   0.015   0.000
 0.059   0.016   0.018   0.000   0.025   0.000
 0.000   0.000   0.000  -0.050   0.000   0.006
 0.003   0.004   0.002   0.000  -0.065   0.000
 0.000   0.000   0.000   0.011   0.000  -0.026
```

The strain's forces shift the atoms by the inverse of the force constants times those forces, and the Raman tensors turn the shifts into a further change of ε∞, 4π/V times their product. That adds:

```
 0.473   0.142   0.067   0.000  -0.040   0.000
 0.113   0.169   0.060   0.000  -0.004   0.000
 0.091   0.123   0.225   0.000  -0.011   0.000
 0.000   0.000   0.000   0.044   0.000   0.022
-0.004   0.014   0.000   0.000   0.029   0.000
 0.000   0.000   0.000  -0.010   0.000   0.036
```

So the whole tensor is:

```
 0.455   0.167   0.104   0.000  -0.003   0.000
 0.193   0.093   0.086   0.000   0.010   0.000
 0.150   0.139   0.243   0.000   0.014   0.000
 0.000   0.000   0.000  -0.007   0.000   0.028
-0.001   0.018   0.002   0.000  -0.036   0.000
 0.000   0.000   0.000   0.001   0.000   0.010
```

The strain xx was repeated from a mesh of 4×4×4, which returned these values of ε∞ for its two senses:

```
4.442687 4.714445 4.216936 0.000000 -0.061652 0.000000
4.435962 4.750361 4.237857 0.000000 -0.060647 0.000000
```

Its largest entry is p₁₁ = 0.455. The entries with the atoms held miss the crystal's symmetry by up to 0.0000, the tests of the frequencies move the ions' part by up to 0.0014, and the Raman tensors' error by up to 0.0009. That repeat moves its column by up to 0.0014. In quadrature, and rounded up, that is ±0.003. The cutoff and the size of the strains weren't tested.

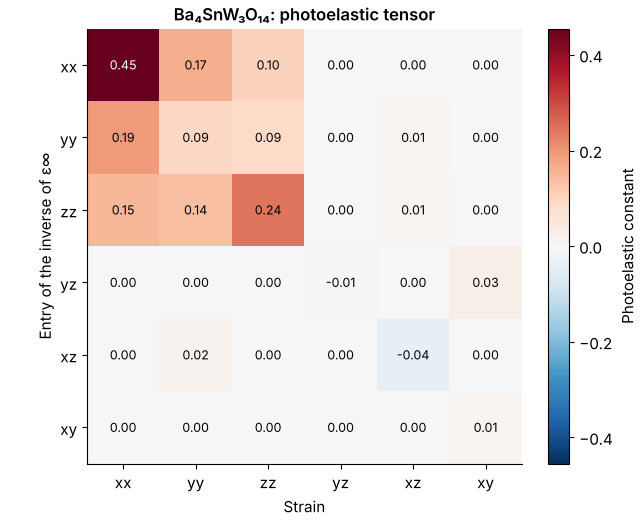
The photoelastic constants of polymorph S1 of Ba4SnW3O14, with the atoms free: the change of each entry of the inverse of ε∞ for each strain.

The same stresses and forces give the elastic constants in GPa, with the atoms free:

```
 66.9   64.6   32.6    0.0    7.1    0.0
 64.6  159.6   34.1    0.0    5.8    0.0
 32.6   34.1  128.8    0.0  -10.6    0.0
  0.0    0.0    0.0   27.9    0.0    7.0
  7.1    5.8  -10.6    0.0   32.0    0.0
  0.0    0.0    0.0    7.0    0.0   69.5
```

Their inverse gives the strains for a pressure of 1 GPa as -1.2779, -0.0215, -0.4349, 0.0000, 0.1445, 0.0000%. Through p, ε∞ then changes by 0.12429, 0.06376 and 0.05332 along x, y and z, and over 2n that is 0.02949, 0.01465 and 0.01296 in the index for each GPa.

Sound bends light in proportion to n⁶p²/ρv³. The density ρ is 7163 kg/m³, and the speed v of a compression along each axis, taken as √(C/ρ) with that axis's own constant, is 3055, 4720 and 4241 m/s. With the light's polarisation as rows and the sound's direction as columns, the figures in 10⁻¹⁵ s³/kg are:

```
88.70   3.23   1.72
19.32   1.23   1.44
 8.31   1.93   8.19
```

That leaves out the coupling to shear waves along an axis of low symmetry.

The error bars are numerical, and rounded up. They leave out the functional's own error, which is usually the larger, and all effects of temperature.

These are this log's own runs. The modes and the unstrained crystal's tensors are from those of the earlier logs, whose wall times name their builds.

```
Our DFT code, r²SCAN+rVV10, the stress and forces of a strained cell: 22 atoms (Cm at rest), 4×4×4 k-points, 500 eV, 7 s (median of 12 runs) on one NVIDIA H100 GPU
Our DFT code, r²SCAN, ε∞ of a strained cell: 22 atoms (Cm at rest), 3×3×3 k-points, 500 eV, 25 s (median of 12 runs) on one NVIDIA H100 GPU; the unmoved cell's ε∞ took 5 s, but in a newer build
Our DFT code, r²SCAN, ε∞ of a strained cell, from a finer mesh: 22 atoms (Cm at rest), 4×4×4 k-points, 500 eV, 54 s (median of 2 runs) on one NVIDIA H100 GPU
```
